# Thermal conductivity of the lattice: Y2Si3Se3F30, polymorph F2

The DFT runs are in VASP (r²SCAN+rVV10).

The nominal charges in Y2Si3Se3F30 are Y +3, Si +4, Se +4 and F -1.

The phonons here are calculated in the learned interatomic potential that was used for the structure search.

Phonons carry heat in two ways. Each mode travels as a particle until it is scattered, which gives κ = Σ c·v·v·τ/V from its heat capacity c, group velocity v and lifetime τ. Where branches lie closer together than their widths, heat also passes between them like a wave. That second part, the coherence, comes from the terms of the Green–Kubo formula that join two different branches at one wave vector, each weighted by a Lorentzian of their difference in frequency with the sum of their widths. It is negligible in simple crystals, but its share grows with temperature, and it can dominate in large or soft cells. Both need the modes' widths, and so the cubic part of the energy.

Polymorph F2's values are those of ordering F2-1 (P1, 38 atoms) alone. It stands for 100% of the weight at 300 K, which is its own and that of any other orderings that weren't calculated and are assigned to it. It is periodic, so disorder among the sites isn't included.

## Polymorph F2

The structure (38 atoms in the primitive cell) is at rest in the potential, and its harmonic constants come from a supercell of 2850 atoms.

### How anharmonic it is

Six supercells were drawn at each temperature from the harmonic phonons' own distribution of displacements, with zero-point motion and without modes under 0.3 THz. The measure is the rms of the force that the harmonic constants miss, over the rms of the whole force. The test's supercell is smaller than the phonons', and has harmonic constants of its own. Perturbation theory is taken here to be rough where that passes 0.4.

| T (K) | All atoms | F | Si | Se | Y |
| --- | --- | --- | --- | --- | --- |
| 100 | 0.320 | 0.366 | 0.263 | 0.240 | 0.199 |
| 300 | 0.485 | 0.545 | 0.361 | 0.428 | 0.298 |
| 600 | 0.711 | 0.777 | 0.487 | 0.616 | 0.487 |

### Third-order force constants

Each atom of the primitive cell was moved by ±0.03 Å along each axis, together with each atom within 5.33 Å of it, in a supercell of 152 atoms. That took 62,496 supercells. From the force F on a third atom, Φ = −[F(+,+) − F(+,−) − F(−,+) + F(−,−)]/(4h²), where h is the step. The constants were kept for the 39,290 ordered sets of three atoms, the first in the primitive cell, that all lie within that range of one another. They should not depend on the order of the three, and averaging over the orders changed them by 0.35%. They should also sum to zero over any one atom, since moving the whole crystal costs nothing. The cut-off breaks that rule slightly, and restoring it changed them by 0.55%.

### Widths

A mode decays into two others, or merges with one, at a rate given by the golden rule, and its width is that rate over 2π. The sum runs over a mesh of 126 wave vectors, of which 64 are distinct, with tetrahedra for the conservation of energy. Natural isotopes add a width that doesn't depend on temperature. Widths here are full widths in THz, and a lifetime is τ = 1/(2π × width). These are the optical modes at Γ. The rule fails for a mode that is wider than its frequency, and overstates the isotopes' width in a flat branch. No separate long-range electric term is added to the phonons, so the splitting of longitudinal from transverse optical modes is missing at Γ and rough near it.

| Mode | THz | Width at 100 K | 300 K | 600 K | From isotopes | Lifetime at 300 K (ps) |
| --- | --- | --- | --- | --- | --- | --- |
| 4 | 0.94 | 0.1917 | 0.5878 | overdamped | 0.0000 | 0.271 |
| 5 | 1.06 | 0.0656 | 0.2058 | 0.4137 | 0.0001 | 0.773 |
| 6 | 1.14 | 0.1043 | 0.3243 | 0.6517 | 0.0001 | 0.491 |
| 7 | 1.28 | 0.0847 | 0.2659 | 0.5347 | 0.0001 | 0.598 |
| 8 | 1.49 | 0.2329 | 0.7076 | 1.4177 | 0.0000 | 0.225 |
| 9 | 1.57 | 0.1039 | 0.3254 | 0.6546 | 0.0002 | 0.489 |
| 10 | 1.70 | 0.1277 | 0.3988 | 0.8019 | 0.0001 | 0.399 |
| 11 | 1.71 | 0.1141 | 0.3532 | 0.7097 | 0.0002 | 0.450 |
| 12 | 1.82 | 0.0893 | 0.2823 | 0.5690 | 0.0002 | 0.563 |
| 13 | 2.15 | 0.0710 | 0.2239 | 0.4512 | 0.0005 | 0.709 |
| 14 | 2.19 | 0.0919 | 0.2898 | 0.5836 | 0.0002 | 0.549 |
| 15 | 2.26 | 0.0885 | 0.2820 | 0.5686 | 0.0005 | 0.563 |
| 16 | 2.40 | 0.1436 | 0.4450 | 0.8936 | 0.0003 | 0.357 |
| 17 | 2.53 | 0.1335 | 0.4142 | 0.8325 | 0.0002 | 0.384 |
| 18 | 2.89 | 0.1248 | 0.3837 | 0.7713 | 0.0001 | 0.415 |
| 19 | 3.03 | 0.0968 | 0.3072 | 0.6203 | 0.0001 | 0.518 |
| 20 | 3.06 | 0.1043 | 0.3360 | 0.6806 | 0.0000 | 0.474 |
| 21 | 3.16 | 0.0856 | 0.2754 | 0.5571 | 0.0001 | 0.578 |
| 22 | 3.27 | 0.0842 | 0.2730 | 0.5537 | 0.0000 | 0.583 |
| 23 | 3.43 | 0.0976 | 0.3109 | 0.6278 | 0.0002 | 0.512 |
| 24 | 3.47 | 0.0997 | 0.3163 | 0.6393 | 0.0001 | 0.503 |
| 25 | 3.63 | 0.1083 | 0.3436 | 0.6944 | 0.0005 | 0.462 |
| 26 | 3.72 | 0.1046 | 0.3327 | 0.6727 | 0.0001 | 0.478 |
| 27 | 3.87 | 0.0920 | 0.2982 | 0.6050 | 0.0001 | 0.534 |
| 28 | 4.01 | 0.0755 | 0.2437 | 0.4943 | 0.0002 | 0.652 |
| 29 | 4.08 | 0.1363 | 0.4271 | 0.8621 | 0.0004 | 0.372 |
| 30 | 4.13 | 0.1003 | 0.3316 | 0.6744 | 0.0002 | 0.480 |
| 31 | 4.26 | 0.0935 | 0.2993 | 0.6072 | 0.0008 | 0.530 |
| 32 | 4.40 | 0.0824 | 0.2879 | 0.5927 | 0.0000 | 0.553 |
| 33 | 4.62 | 0.0762 | 0.2532 | 0.5174 | 0.0004 | 0.628 |
| 34 | 4.77 | 0.0625 | 0.2149 | 0.4434 | 0.0001 | 0.740 |
| 35 | 4.94 | 0.1187 | 0.3853 | 0.7842 | 0.0001 | 0.413 |
| 36 | 5.06 | 0.1379 | 0.4470 | 0.9094 | 0.0000 | 0.356 |
| 37 | 5.25 | 0.0958 | 0.3040 | 0.6166 | 0.0002 | 0.523 |
| 38 | 5.38 | 0.0653 | 0.2110 | 0.4312 | 0.0001 | 0.754 |
| 39 | 5.84 | 0.0632 | 0.2298 | 0.4782 | 0.0000 | 0.692 |
| 40 | 5.97 | 0.1096 | 0.3610 | 0.7389 | 0.0000 | 0.441 |
| 41 | 6.08 | 0.0800 | 0.2671 | 0.5509 | 0.0000 | 0.596 |
| 42 | 6.38 | 0.0920 | 0.3040 | 0.6206 | 0.0001 | 0.523 |
| 43 | 6.58 | 0.0993 | 0.3298 | 0.6749 | 0.0013 | 0.481 |
| 44 | 6.69 | 0.1246 | 0.3963 | 0.8056 | 0.0000 | 0.402 |
| 45 | 6.83 | 0.1200 | 0.3730 | 0.7577 | 0.0001 | 0.427 |
| 46 | 7.22 | 0.0668 | 0.2156 | 0.4415 | 0.0000 | 0.738 |
| 47 | 7.46 | 0.1081 | 0.3428 | 0.6970 | 0.0000 | 0.464 |
| 48 | 7.79 | 0.1217 | 0.3950 | 0.8081 | 0.0000 | 0.403 |
| 49 | 7.94 | 0.0790 | 0.2503 | 0.5124 | 0.0001 | 0.636 |
| 50 | 8.01 | 0.0582 | 0.1889 | 0.3861 | 0.0000 | 0.843 |
| 51 | 8.21 | 0.0972 | 0.3051 | 0.6218 | 0.0001 | 0.522 |
| 52 | 8.26 | 0.0441 | 0.1410 | 0.2864 | 0.0000 | 1.13 |
| 53 | 8.41 | 0.1015 | 0.3186 | 0.6498 | 0.0009 | 0.498 |
| 54 | 8.51 | 0.1195 | 0.3757 | 0.7667 | 0.0000 | 0.424 |
| 55 | 8.67 | 0.1178 | 0.3505 | 0.7076 | 0.0005 | 0.453 |
| 56 | 8.89 | 0.1120 | 0.3493 | 0.7151 | 0.0001 | 0.456 |
| 57 | 8.96 | 0.0870 | 0.2574 | 0.5252 | 0.0000 | 0.618 |
| 58 | 9.13 | 0.0937 | 0.2818 | 0.5762 | 0.0000 | 0.565 |
| 59 | 9.34 | 0.1600 | 0.4717 | 0.9518 | 0.0004 | 0.337 |
| 60 | 10.13 | 0.1052 | 0.3157 | 0.6376 | 0.0015 | 0.502 |
| 61 | 10.22 | 0.0802 | 0.2515 | 0.5173 | 0.0015 | 0.629 |
| 62 | 10.29 | 0.1283 | 0.3435 | 0.6829 | 0.0015 | 0.461 |
| 63 | 10.37 | 0.0595 | 0.1677 | 0.3357 | 0.0001 | 0.949 |
| 64 | 10.55 | 0.1199 | 0.3293 | 0.6563 | 0.0049 | 0.476 |
| 65 | 10.60 | 0.1355 | 0.3719 | 0.7442 | 0.0056 | 0.422 |
| 66 | 10.75 | 0.1362 | 0.3486 | 0.6874 | 0.0001 | 0.456 |
| 67 | 11.11 | 0.1008 | 0.2661 | 0.5286 | 0.0010 | 0.596 |
| 68 | 11.19 | 0.1050 | 0.2933 | 0.5891 | 0.0000 | 0.543 |
| 69 | 11.28 | 0.0538 | 0.1409 | 0.2784 | 0.0011 | 1.12 |
| 70 | 11.59 | 0.1043 | 0.2613 | 0.5155 | 0.0024 | 0.603 |
| 71 | 11.74 | 0.0923 | 0.2410 | 0.4778 | 0.0014 | 0.657 |
| 72 | 11.82 | 0.0968 | 0.2346 | 0.4611 | 0.0135 | 0.642 |
| 73 | 11.84 | 0.0773 | 0.2025 | 0.4038 | 0.0004 | 0.784 |
| 74 | 11.88 | 0.0835 | 0.2206 | 0.4403 | 0.0017 | 0.716 |
| 75 | 11.95 | 0.1090 | 0.2684 | 0.5295 | 0.0025 | 0.588 |
| 76 | 12.02 | 0.1100 | 0.2614 | 0.5120 | 0.0015 | 0.605 |
| 77 | 12.08 | 0.0854 | 0.2127 | 0.4198 | 0.0010 | 0.745 |
| 78 | 12.29 | 0.1714 | 0.4155 | 0.8152 | 0.0002 | 0.383 |
| 79 | 12.44 | 0.0819 | 0.2076 | 0.4105 | 0.0000 | 0.767 |
| 80 | 12.65 | 0.1163 | 0.2824 | 0.5561 | 0.0002 | 0.563 |
| 81 | 12.94 | 0.1433 | 0.3277 | 0.6373 | 0.0000 | 0.486 |
| 82 | 13.15 | 0.1667 | 0.3635 | 0.6991 | 0.0000 | 0.438 |
| 83 | 13.68 | 0.1801 | 0.4009 | 0.7722 | 0.0000 | 0.397 |
| 84 | 14.32 | 0.0972 | 0.2423 | 0.4846 | 0.0000 | 0.657 |
| 85 | 14.49 | 0.1202 | 0.2609 | 0.5042 | 0.0027 | 0.604 |
| 86 | 14.86 | 0.1200 | 0.2690 | 0.5255 | 0.0008 | 0.590 |
| 87 | 15.03 | 0.0397 | 0.0966 | 0.1919 | 0.0031 | 1.60 |
| 88 | 15.23 | 0.0655 | 0.1582 | 0.3133 | 0.0259 | 0.864 |
| 89 | 15.38 | 0.0845 | 0.2276 | 0.4692 | 0.0005 | 0.698 |
| 90 | 15.51 | 0.0885 | 0.2086 | 0.4131 | 0.0054 | 0.744 |
| 91 | 15.83 | 0.0815 | 0.2214 | 0.4500 | 0.0022 | 0.712 |
| 92 | 16.20 | 0.0758 | 0.1823 | 0.3611 | 0.0021 | 0.863 |
| 93 | 16.99 | 0.2355 | 0.5038 | 0.9699 | 0.0000 | 0.316 |
| 94 | 19.24 | 0.0231 | 0.0527 | 0.1025 | 0.0231 | 2.10 |
| 95 | 19.64 | 0.0340 | 0.0811 | 0.1583 | 0.1003 | 0.878 |
| 96 | 20.40 | 0.1717 | 0.3611 | 0.6860 | 0.0335 | 0.403 |
| 97 | 20.45 | 0.0559 | 0.1109 | 0.2085 | 0.0803 | 0.832 |
| 98 | 20.97 | 0.1344 | 0.2545 | 0.4721 | 0.0041 | 0.615 |
| 99 | 21.09 | 0.1757 | 0.3529 | 0.6622 | 0.0029 | 0.447 |
| 100 | 21.34 | 0.0809 | 0.1590 | 0.2977 | 0.0297 | 0.843 |
| 101 | 21.45 | 0.0686 | 0.1425 | 0.2693 | 0.0347 | 0.898 |
| 102 | 21.56 | 0.0913 | 0.1883 | 0.3554 | 0.0309 | 0.726 |
| 103 | 22.03 | 0.0793 | 0.1673 | 0.3176 | 0.0205 | 0.847 |
| 104 | 22.20 | 0.0480 | 0.1064 | 0.2032 | 0.0537 | 0.994 |
| 105 | 22.39 | 0.1033 | 0.2043 | 0.3816 | 0.0559 | 0.612 |
| 106 | 22.55 | 0.0643 | 0.1118 | 0.2026 | 0.0275 | 1.14 |
| 107 | 22.95 | 0.0375 | 0.0649 | 0.1173 | 0.0364 | 1.57 |
| 108 | 23.10 | 0.0385 | 0.0795 | 0.1495 | 0.0370 | 1.37 |
| 109 | 24.19 | 0.0423 | 0.0704 | 0.1259 | 0.0245 | 1.68 |
| 110 | 24.21 | 0.1136 | 0.1993 | 0.3588 | 0.0000 | 0.799 |
| 111 | 24.68 | 0.1437 | 0.2388 | 0.4232 | 0.1165 | 0.448 |
| 112 | 29.99 | 0.0423 | 0.1463 | 0.3028 | 0.0000 | 1.09 |
| 113 | 31.13 | 0.0526 | 0.1394 | 0.2720 | 0.2321 | 0.428 |
| 114 | 31.55 | 0.1058 | 0.2785 | 0.5419 | 0.0000 | 0.571 |

Over the whole mesh at 300 K, with the branches numbered by frequency and the means weighted by heat capacity:

| Branch | Mean THz | Heat capacity (kJ/(m³ K)) | Mean speed (km/s) | Mean width (THz) | Particle conductivity (mW/(m K)) |
| --- | --- | --- | --- | --- | --- |
| 1 | 0.57 | 24.2 | 0.933 | 0.2378 | 22.1 |
| 2 | 0.75 | 24.6 | 0.584 | 0.2064 | 12.6 |
| 3 | 0.91 | 25.0 | 0.604 | 0.2723 | 5.6 |
| 4 | 1.06 | 25.1 | 0.475 | 0.2557 | 1.8 |
| 5 | 1.18 | 25.1 | 0.503 | 0.2594 | 2.0 |
| 6 | 1.31 | 25.1 | 0.482 | 0.3111 | 1.7 |
| 7 | 1.44 | 25.1 | 0.302 | 0.3869 | 0.5 |
| 8 | 1.55 | 25.1 | 0.307 | 0.3446 | 0.5 |
| 9 | 1.65 | 25.1 | 0.299 | 0.4915 | 0.4 |
| 10 | 1.75 | 25.0 | 0.304 | 0.5011 | 0.3 |
| 11 | 1.87 | 25.0 | 0.364 | 0.3099 | 0.7 |
| 12 | 2.00 | 25.0 | 0.445 | 0.2950 | 1.3 |
| 13 | 2.13 | 25.0 | 0.379 | 0.2549 | 1.0 |
| 14 | 2.24 | 24.9 | 0.287 | 0.2725 | 0.5 |
| 15 | 2.36 | 24.9 | 0.332 | 0.3503 | 0.5 |
| 16 | 2.51 | 24.9 | 0.359 | 0.4719 | 0.5 |
| 17 | 2.66 | 24.8 | 0.438 | 0.3668 | 1.0 |
| 18 | 2.85 | 24.8 | 0.394 | 0.3418 | 0.8 |
| 19 | 2.98 | 24.7 | 0.266 | 0.3595 | 0.4 |
| 20 | 3.10 | 24.7 | 0.339 | 0.3083 | 0.7 |
| 21 | 3.21 | 24.7 | 0.364 | 0.3023 | 0.8 |
| 22 | 3.33 | 24.6 | 0.338 | 0.2904 | 0.6 |
| 23 | 3.43 | 24.6 | 0.306 | 0.2878 | 0.6 |
| 24 | 3.51 | 24.5 | 0.275 | 0.2876 | 0.5 |
| 25 | 3.60 | 24.5 | 0.301 | 0.2953 | 0.5 |
| 26 | 3.73 | 24.5 | 0.346 | 0.3010 | 0.6 |
| 27 | 3.89 | 24.4 | 0.335 | 0.3141 | 0.6 |
| 28 | 4.00 | 24.4 | 0.281 | 0.3225 | 0.4 |
| 29 | 4.10 | 24.3 | 0.225 | 0.3495 | 0.3 |
| 30 | 4.19 | 24.3 | 0.292 | 0.3145 | 0.4 |
| 31 | 4.28 | 24.2 | 0.285 | 0.3161 | 0.5 |
| 32 | 4.44 | 24.2 | 0.320 | 0.2881 | 0.6 |
| 33 | 4.60 | 24.1 | 0.272 | 0.2662 | 0.6 |
| 34 | 4.74 | 24.0 | 0.411 | 0.2886 | 0.9 |
| 35 | 4.86 | 24.0 | 0.274 | 0.2988 | 0.4 |
| 36 | 5.01 | 23.9 | 0.484 | 0.3281 | 1.5 |
| 37 | 5.24 | 23.8 | 0.661 | 0.3078 | 2.7 |
| 38 | 5.45 | 23.7 | 0.428 | 0.3027 | 0.9 |
| 39 | 5.69 | 23.5 | 0.613 | 0.2967 | 2.3 |
| 40 | 5.92 | 23.4 | 0.518 | 0.2948 | 1.5 |
| 41 | 6.16 | 23.3 | 0.381 | 0.2785 | 0.9 |
| 42 | 6.38 | 23.1 | 0.392 | 0.2947 | 0.9 |
| 43 | 6.61 | 23.0 | 0.149 | 0.3698 | 0.1 |
| 44 | 6.78 | 22.9 | 0.261 | 0.3961 | 0.3 |
| 45 | 7.08 | 22.7 | 0.392 | 0.3908 | 0.8 |
| 46 | 7.35 | 22.5 | 0.222 | 0.2909 | 0.3 |
| 47 | 7.55 | 22.4 | 0.284 | 0.3329 | 0.3 |
| 48 | 7.89 | 22.1 | 0.316 | 0.3356 | 0.5 |
| 49 | 8.03 | 22.0 | 0.215 | 0.2304 | 0.3 |
| 50 | 8.11 | 21.9 | 0.184 | 0.2207 | 0.2 |
| 51 | 8.20 | 21.9 | 0.093 | 0.2022 | 0.1 |
| 52 | 8.29 | 21.8 | 0.152 | 0.1917 | 0.2 |
| 53 | 8.43 | 21.7 | 0.171 | 0.3403 | 0.1 |
| 54 | 8.60 | 21.6 | 0.149 | 0.3936 | 0.1 |
| 55 | 8.68 | 21.5 | 0.158 | 0.3575 | 0.1 |
| 56 | 8.81 | 21.4 | 0.289 | 0.3591 | 0.3 |
| 57 | 8.91 | 21.3 | 0.136 | 0.2779 | 0.1 |
| 58 | 9.12 | 21.2 | 0.155 | 0.2393 | 0.1 |
| 59 | 9.41 | 20.9 | 0.583 | 0.4213 | 1.5 |
| 60 | 10.14 | 20.3 | 0.131 | 0.3438 | 0.1 |
| 61 | 10.23 | 20.3 | 0.189 | 0.2784 | 0.2 |
| 62 | 10.31 | 20.2 | 0.158 | 0.2185 | 0.2 |
| 63 | 10.38 | 20.1 | 0.225 | 0.2467 | 0.3 |
| 64 | 10.56 | 20.0 | 0.260 | 0.3676 | 0.3 |
| 65 | 10.69 | 19.9 | 0.208 | 0.3548 | 0.2 |
| 66 | 10.82 | 19.8 | 0.292 | 0.3141 | 0.4 |
| 67 | 11.01 | 19.6 | 0.375 | 0.3535 | 0.5 |
| 68 | 11.33 | 19.3 | 0.221 | 0.2819 | 0.2 |
| 69 | 11.45 | 19.2 | 0.286 | 0.2320 | 0.5 |
| 70 | 11.60 | 19.1 | 0.234 | 0.2871 | 0.3 |
| 71 | 11.72 | 19.0 | 0.274 | 0.2689 | 0.4 |
| 72 | 11.82 | 18.9 | 0.140 | 0.2207 | 0.1 |
| 73 | 11.87 | 18.8 | 0.123 | 0.1924 | 0.1 |
| 74 | 11.94 | 18.8 | 0.159 | 0.2238 | 0.2 |
| 75 | 12.02 | 18.7 | 0.171 | 0.2331 | 0.2 |
| 76 | 12.12 | 18.6 | 0.231 | 0.2108 | 0.3 |
| 77 | 12.18 | 18.5 | 0.241 | 0.2572 | 0.2 |
| 78 | 12.30 | 18.4 | 0.172 | 0.2782 | 0.1 |
| 79 | 12.43 | 18.3 | 0.314 | 0.2930 | 0.4 |
| 80 | 12.71 | 18.1 | 0.650 | 0.3364 | 1.5 |
| 81 | 13.03 | 17.8 | 0.281 | 0.3981 | 0.3 |
| 82 | 13.19 | 17.6 | 0.197 | 0.4071 | 0.1 |
| 83 | 13.77 | 17.1 | 0.235 | 0.4320 | 0.1 |
| 84 | 14.40 | 16.5 | 0.178 | 0.2649 | 0.2 |
| 85 | 14.52 | 16.4 | 0.224 | 0.2744 | 0.2 |
| 86 | 14.74 | 16.2 | 0.289 | 0.2279 | 0.4 |
| 87 | 15.01 | 15.9 | 0.355 | 0.1481 | 0.9 |
| 88 | 15.18 | 15.8 | 0.278 | 0.1786 | 0.5 |
| 89 | 15.36 | 15.6 | 0.375 | 0.1976 | 0.7 |
| 90 | 15.51 | 15.4 | 0.456 | 0.2059 | 1.0 |
| 91 | 15.74 | 15.2 | 0.406 | 0.2358 | 1.0 |
| 92 | 16.04 | 15.0 | 0.553 | 0.2384 | 1.5 |
| 93 | 16.31 | 14.7 | 1.066 | 0.3556 | 3.2 |
| 94 | 19.29 | 12.0 | 0.272 | 0.0892 | 0.6 |
| 95 | 19.65 | 11.7 | 0.190 | 0.1462 | 0.4 |
| 96 | 20.44 | 11.1 | 0.180 | 0.2649 | 0.1 |
| 97 | 20.58 | 11.0 | 0.378 | 0.2777 | 0.4 |
| 98 | 20.93 | 10.7 | 0.147 | 0.2744 | 0.1 |
| 99 | 21.20 | 10.4 | 0.318 | 0.2426 | 0.3 |
| 100 | 21.38 | 10.3 | 0.298 | 0.1892 | 0.3 |
| 101 | 21.52 | 10.2 | 0.481 | 0.2261 | 0.7 |
| 102 | 21.75 | 10.0 | 0.766 | 0.1921 | 2.0 |
| 103 | 22.18 | 9.7 | 0.255 | 0.2610 | 0.4 |
| 104 | 22.47 | 9.5 | 0.363 | 0.1681 | 0.9 |
| 105 | 22.77 | 9.2 | 0.665 | 0.1965 | 1.5 |
| 106 | 22.96 | 9.1 | 0.499 | 0.1363 | 1.3 |
| 107 | 23.20 | 8.9 | 0.568 | 0.1817 | 1.0 |
| 108 | 23.53 | 8.7 | 1.172 | 0.2657 | 4.4 |
| 109 | 24.18 | 8.2 | 0.047 | 0.0785 | 0.0 |
| 110 | 24.40 | 8.1 | 0.528 | 0.3129 | 0.5 |
| 111 | 24.78 | 7.8 | 0.892 | 0.3364 | 2.2 |
| 112 | 30.09 | 4.8 | 0.326 | 0.6313 | 0.1 |
| 113 | 31.12 | 4.4 | 0.366 | 0.6565 | 0.1 |
| 114 | 31.72 | 4.1 | 0.348 | 0.5307 | 0.1 |

The heat capacity comes to 2.20 MJ/(m³ K), and the last column to 0.113 W/(m K). The mean mode moves at 0.34 km/s and has a width of 0.30 THz, against a mean spacing between branches of 31.84/114 = 0.28 THz. Weighted by the particle conductivity, the median speed is 1.14 km/s, the median lifetime 0.71 ps and the median mean free path 0.71 nm.

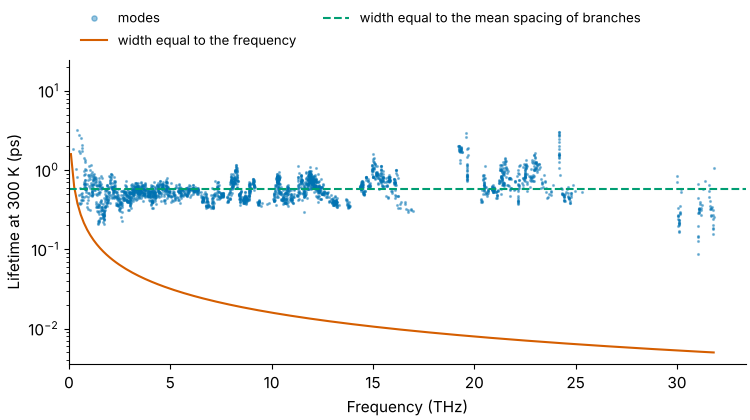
The lifetimes at 300 K of 2,500 modes of F2, picked at random from the mesh's distinct wave vectors. Modes below the dashed line overlap their neighbours, as do some above it where branches crowd. Below the solid line a mode would hardly oscillate, and none of those drawn lies there.

### The conductivity

Conductivities are in W/(m K). x, y and z are the Cartesian axes in which the conventional cell's unit vectors are a = (1.000, 0.000, −0.001), b = (0.175, 0.985, 0.000), c = (0.062, 0.233, 0.971).

| T (K) | xx | yy | zz | yz | xz | xy | Mean as particles | Mean between branches | Mean in total | Width ÷ frequency, capped at 100%, mean by heat capacity |
| --- | --- | --- | --- | --- | --- | --- | --- | --- | --- | --- |
| 50 | 0.450 | 0.536 | 0.367 | 0.031 | −0.069 | −0.007 | 0.389 | 0.062 | 0.451 | 2.6% |
| 100 | 0.375 | 0.463 | 0.276 | 0.014 | −0.036 | 0.006 | 0.222 | 0.149 | 0.371 | 4.0% |
| 150 | 0.390 | 0.482 | 0.285 | 0.009 | −0.029 | 0.005 | 0.167 | 0.219 | 0.385 | 5.0% |
| 200 | 0.421 | 0.512 | 0.310 | 0.006 | −0.027 | 0.003 | 0.140 | 0.274 | 0.415 | 5.9% |
| 300 | 0.484 | 0.563 | 0.364 | 0.005 | −0.028 | 0.000 | 0.113 | 0.357 | 0.470 | 7.7% |
| 400 | 0.530 | 0.598 | 0.409 | 0.005 | −0.029 | −0.002 | 0.096 | 0.416 | 0.512 | 9.6% |
| 500 | 0.563 | 0.624 | 0.448 | 0.005 | −0.030 | −0.003 | 0.083 | 0.462 | 0.545 | 11.5% |
| 600 | 0.590 | 0.646 | 0.481 | 0.006 | −0.031 | −0.004 | 0.073 | 0.500 | 0.573 | 13.4% |
| 750 | 0.625 | 0.677 | 0.526 | 0.007 | −0.031 | −0.004 | 0.061 | 0.548 | 0.609 | 16.2% |
| 900 | 0.655 | 0.706 | 0.566 | 0.008 | −0.031 | −0.004 | 0.052 | 0.590 | 0.642 | 18.9% |

At 300 K the principal values are 0.357, 0.490 and 0.563, and the terms between branches give 76% of the mean. From 300 to 600 K the mean goes as T to the power 0.28, where particles with a classical heat capacity would give −1. The value at 50 K hangs on few modes, and is the least sure.

With the heat capacity C, the mean conductivity gives the diffusivity κ/C, which sets how fast a change of temperature spreads, and the effusivity √(κC), which sets how much heat a surface takes up.

| T (K) | κ (W/(m K)) | C (MJ/(m³ K)) | Diffusivity (mm²/s) | Effusivity (W √s/(m² K)) |
| --- | --- | --- | --- | --- |
| 100 | 0.371 | 1.07 | 0.347 | 630 |
| 300 | 0.470 | 2.20 | 0.213 | 1020 |
| 600 | 0.573 | 2.65 | 0.216 | 1230 |

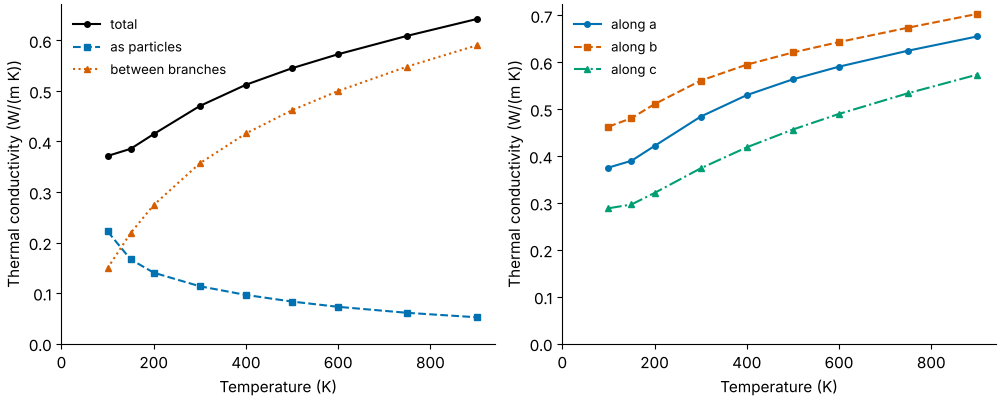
The lattice's thermal conductivity of F2, from the first run (on a mesh, with Lorentzian lines), as the mean over directions with its two parts (left), and in total along the conventional cell's axes (right).

### Which phonons carry it

| Frequency (THz) | Particle conductivity at 300 K (mW/(m K)) |
| --- | --- |
| 0.00 to 1.59 | 46.9 |
| 1.59 to 3.18 | 8.5 |
| 3.18 to 4.77 | 7.4 |
| 4.77 to 6.36 | 10.8 |
| 6.36 to 7.96 | 2.7 |
| 7.96 to 9.55 | 2.5 |
| 9.55 to 11.14 | 2.7 |
| 11.14 to 12.73 | 4.0 |
| 12.73 to 14.32 | 1.0 |
| 14.32 to 15.91 | 4.9 |
| 15.91 to 17.50 | 4.6 |
| 17.50 to 19.09 | 0.0 |
| 19.09 to 20.68 | 1.5 |
| 20.68 to 22.27 | 3.8 |
| 22.27 to 23.87 | 9.1 |
| 23.87 to 25.46 | 2.7 |
| 25.46 to 27.05 | 0.0 |
| 27.05 to 28.64 | 0.0 |
| 28.64 to 30.23 | 0.1 |
| 30.23 to 31.82 | 0.2 |

| Mean free path up to (nm) | Share of the particle conductivity |
| --- | --- |
| 0.060 | 0.3% |
| 0.12 | 3.2% |
| 0.24 | 15.7% |
| 0.48 | 37.1% |
| 0.96 | 56.7% |
| 1.9 | 66.6% |
| 3.9 | 78.0% |
| 7.7 | 92.8% |

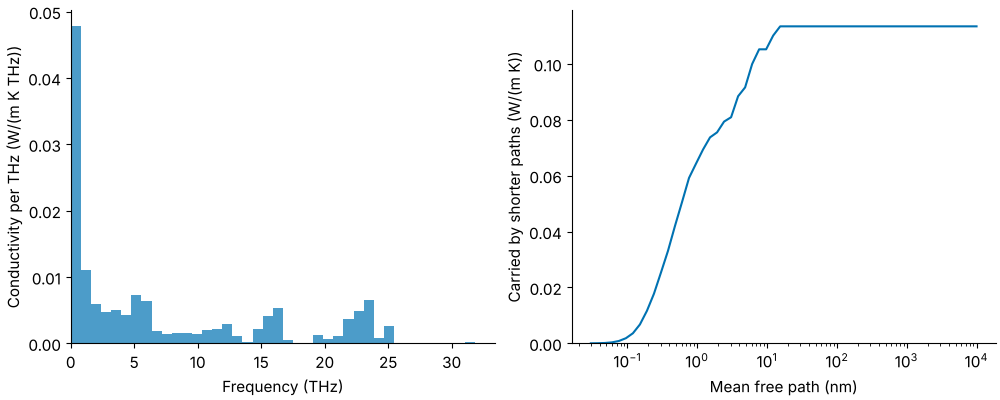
Which phonons of F2 carry the particle part of the conductivity at 300 K, by frequency (left) and accumulated over mean free path (right). Half of it comes from under 3.4 THz, and half from paths shorter than 0.71 nm.

Walls a distance L apart add a rate of about v/L to each mode. This is the mean conductivity with them, taking the terms between branches as unchanged, beside that of an isotopically pure crystal.

| T (K) | Large crystal | L = 10 nm | L = 30 nm | L = 100 nm | L = 1,000 nm | No isotopes |
| --- | --- | --- | --- | --- | --- | --- |
| 100 | 0.371 | 0.288 | 0.325 | 0.352 | 0.369 | 0.372 |
| 300 | 0.470 | 0.453 | 0.463 | 0.468 | 0.470 | 0.473 |
| 600 | 0.573 | 0.567 | 0.570 | 0.572 | 0.573 | 0.575 |

### Convergence

At 300 K, as means over directions in W/(m K):

| Run | Wave vectors | Range of the constants (Å) | As particles | Between branches | Total |
| --- | --- | --- | --- | --- | --- |
| Main | 126 | 5.33 | 0.113 | 0.357 | 0.470 |
| Coarser mesh | 60 | 5.33 | 0.093 | 0.350 | 0.442 |
| Coarser mesh and shorter range | 60 | 4.37 | 0.090 | 0.348 | 0.438 |

The bar below also uses the test against r²SCAN+rVV10 that was made for the thermal expansion, in which the potential's harmonic forces were 0.98 times DFT's, and its anharmonic ones 0.98 times.

The runs' differences give an error bar on the mean at 300 K. Where the finer mesh gives more, what a mesh misses is taken to go as its spacing. The particle part goes as the harmonic constants to the power 3.5, over the square of the cubic ones, and the coherence roughly as the root of the harmonic ones. Scaling each set to match DFT's forces gives the last two rows.

| Source | Arithmetic | Change (W/(m K)) |
| --- | --- | --- |
| Mesh, carried on to an endless one | (0.470 − 0.442)/(∛(126/60) − 1) | 0.100 |
| Range of the constants | 0.438 − 0.442 | −0.004 |
| The potential against DFT, in the particle part | 0.113 × (0.98²/0.98^3.5 − 1) | 0.003 |
| The potential against DFT, in the coherence | 0.357 × (1/√0.98 − 1) | 0.004 |

The root of the sum of their squares is 0.100 W/(m K).

A finite mesh misses the longest sound waves, and relaxation times treat collisions that keep the crystal momentum as if they resisted the flow. Both tend to make the value too low, and leaving out four-phonon scattering and defects makes it too high.

## The polymorph's values

At 300 K the mean is 0.47 ± 0.10 W/(m K). That bar is the mean's alone, and covers the mesh and the range of the third-order constants, and the potential's difference from DFT. It doesn't cover the harmonic supercell's size, four-phonon scattering, the shift of frequencies with temperature or defects, which may matter more.

At 300 K F2 conducts 0.484, 0.561 and 0.374 W/(m K) along its conventional axes a, b and c. Half of its particle part comes from mean free paths under 0.71 nm, and grains of 30 nm would bring the mean down to 0.463 W/(m K).

The formula for the coherence counts beating within one layer, chain or molecular unit as flow, even where no force joins that unit to the next. So it can overstate the conductivity across weak bonds, and with it the mean, which the bar doesn't cover. With the force constants interpolated between the supercell's own wave vectors, F2 has imaginary modes down to 0.39i THz, which are left out of any sum that meets them. At q = (0, 0, 1/2) in the conventional cell's reciprocal axes, interpolation gives 0.39i THz, and a supercell that holds that wave vector gives 0.30 THz. So that mode is an artefact of the interpolation. False softness tends to overstate the atoms' thermal motion, and makes other values that hang on the lowest modes less sure. In F2 49% of the rms force at 300 K isn't harmonic, so its values at that temperature and above are rough. No separate long-range electric term is added to the phonons, so the splitting of longitudinal from transverse optical modes is missing at Γ and rough near it. The values are for a perfect crystal, and assume that the phase survives at each temperature.






Further known sources of error: the Lorentzian lines, which overstate the terms between branches.